# Charges and bonding: Sr2SnB12O21, polymorph F1

The nominal charges in Sr2SnB12O21 are Sr +2, Sn +2, B +3 and O -2.

Values are for ordering F1-1 (P1) alone. It stands for 100% of this polymorph's weight at 300 K, which includes any orderings that have no DFT of their own.

Bader's analysis divides space at the surfaces across which the electron density has no gradient, so that each nucleus has a basin. The basins were found in the density of all electrons, rebuilt from the projector-augmented waves, with the weights of Yu and Trinkle in critic2. The smooth valence density was then added up in them, since a grid can't resolve the cusps at the nuclei.

The cell has 36 atoms, and these vectors in Å, which fix the axes x, y and z and all fractional coordinates: a₁ = (6.1284, -0.0013, 0.0000); a₂ = (0.0995, 6.1772, -0.0027); a₃ = (2.7503, 1.6856, 8.0043). The density is that of r²SCAN+rVV10 in VASP at 600 eV, on a 3×3×2 mesh of k-points, and is tabulated on a grid of 90×90×128 points.

```
       N       E                     dE             d eps       ncg     rms          rms(c)
DAV:   1    -0.369677002363E+03   -0.36968E+03   -0.94832E+00  4872   0.183E+01    0.171E+01
DAV:   2    -0.369575881292E+03    0.10112E+00   -0.41154E-01  4784   0.475E+00    0.101E+01
DAV:   3    -0.369580274132E+03   -0.43928E-02   -0.34630E-01  4880   0.547E+00    0.153E+00
DAV:   4    -0.369570119640E+03    0.10154E-01   -0.62960E-02  4940   0.194E+00    0.772E-01
DAV:   5    -0.369570625356E+03   -0.50572E-03   -0.81150E-03  5184   0.655E-01    0.499E-01
DAV:   6    -0.369570379169E+03    0.24619E-03   -0.13272E-03  4956   0.329E-01    0.111E-01
DAV:   7    -0.369570348874E+03    0.30296E-04   -0.28091E-04  4540   0.269E-01    0.684E-02
DAV:   8    -0.369570336989E+03    0.11885E-04   -0.73989E-05  3556   0.785E-02    0.341E-02
DAV:   9    -0.369570326255E+03    0.10734E-04   -0.18536E-05  2328   0.645E-02
   1 F= -.36957033E+03 E0= -.36957033E+03  d E =-.173092E-14
```

This is critic2's table, with the atoms in order of atomic number. Volumes are in bohr³, each of 0.14818 Å³. The last column has the valence electrons in each basin, and the columns cp, ncp and mult, which label the sites, aren't used. Nor are Pop and Lap, the sums of the whole density and its Laplacian, which the cusps spoil.

```
* Integrated atomic properties
# Integrable properties 1 to 4
# Id   cp   ncp   Name  Z   mult     Volume            Pop             Lap          electrons
  1    1    1      B    5   --   7.93610911E+00  2.56626549E+00  5.67509185E-02  5.74006484E-01
  2    2    2      B    5   --   8.20446459E+00  2.57680231E+00  1.78888002E-01  5.82280427E-01
  3    3    3      B    5   --   7.95187446E+00  2.58015611E+00  1.07614885E-01  5.70827963E-01
  4    4    4      B    5   --   8.12950302E+00  2.58039717E+00  5.34820271E-02  5.80535533E-01
  5    5    5      B    5   --   7.88190022E+00  2.56734471E+00  8.32142267E-02  5.71753551E-01
  6    6    6      B    5   --   8.20517455E+00  2.57503316E+00  1.25889749E-01  5.80777509E-01
  7    7    7      B    5   --   8.01062542E+00  2.56730219E+00  6.51541077E-02  5.75456964E-01
  8    8    8      B    5   --   8.12155620E+00  2.57035916E+00  7.76846368E-02  5.82696650E-01
  9    9    9      B    5   --   7.93592988E+00  2.56626747E+00  4.24316452E-02  5.76430970E-01
  10   10   10     B    5   --   8.14332368E+00  2.57443488E+00  1.27627051E-01  5.81145889E-01
  11   11   11     B    5   --   7.92160428E+00  2.56856518E+00  3.86841980E-03  5.72928477E-01
  12   12   12     B    5   --   8.20121665E+00  2.58428332E+00  1.30117000E-01  5.84564646E-01
  13   13   13     O    8   --   8.09924322E+01  9.66206837E+00 -1.70609974E+00  7.62320249E+00
  14   14   14     O    8   --   7.19422939E+01  9.66669469E+00  6.08844777E-01  7.61629930E+00
  15   15   15     O    8   --   7.73032975E+01  9.59577324E+00 -3.97869004E-01  7.61860828E+00
  16   16   16     O    8   --   7.14017072E+01  9.64203912E+00 -2.68473171E+00  7.62094730E+00
  17   17   17     O    8   --   8.08297153E+01  9.58865843E+00 -1.50867610E+00  7.62406645E+00
  18   18   18     O    8   --   8.07645948E+01  9.67208880E+00  1.42792304E+00  7.62707605E+00
  19   19   19     O    8   --   7.79339794E+01  9.59498455E+00  1.90255477E-01  7.62597965E+00
  20   20   20     O    8   --   8.08624974E+01  9.59608265E+00 -1.58131319E+00  7.62587683E+00
  21   21   21     O    8   --   7.09388189E+01  9.62889506E+00 -5.37939925E-02  7.61408890E+00
  22   22   22     O    8   --   7.82426966E+01  9.64515431E+00  1.11680068E+00  7.62359216E+00
  23   23   23     O    8   --   7.19621999E+01  9.70189642E+00  3.53544090E-01  7.61871973E+00
  24   24   24     O    8   --   7.86899372E+01  9.61414823E+00 -4.18967912E+00  7.60579892E+00
  25   25   25     O    8   --   7.79231093E+01  9.58854445E+00  6.99611258E-02  7.62430434E+00
  26   26   26     O    8   --   7.76944589E+01  9.58965821E+00  1.33074374E-01  7.62222814E+00
  27   27   27     O    8   --   7.80844252E+01  9.58213173E+00  3.88696498E+00  7.59459862E+00
  28   28   28     O    8   --   8.12315358E+01  9.62378909E+00 -5.14538513E+00  7.62806783E+00
  29   29   29     O    8   --   7.21141014E+01  9.61237156E+00 -6.14992053E-01  7.61523461E+00
  30   30   30     O    8   --   7.25470852E+01  9.61858098E+00  3.40641531E-01  7.61982131E+00
  31   31   31     O    8   --   7.91117061E+01  9.59355388E+00 -8.54857272E-01  7.61229446E+00
  32   32   32     O    8   --   7.72037806E+01  9.58431218E+00  1.38950387E+00  7.59072014E+00
  33   33   33     O    8   --   7.81279331E+01  9.63520467E+00  7.91633140E-02  7.62140336E+00
  34   34   34     Sr   38  --   1.06245063E+02  3.52481202E+01  6.21122680E-01  8.31826129E+00
  35   35   35     Sr   38  --   1.06018385E+02  3.47559403E+01  8.21220200E-01  8.32079450E+00
  36   36   36     Sn   50  --   1.20217299E+02  5.19505926E+01  6.64565451E+00  1.24546108E+01
------------------------------------------------------------------------------------------------
  Sum                            2.04502633E+03  3.54868495E+02  5.45696821E-12  1.96000001E+02
```

critic2 took 4.3 s, reading the grids included, with 16 threads (AMD EPYC).

The basins hold 196.000 of the cell's 196 valence electrons, and fill 303.04 of its 303.04 Å³. An atom's charge is the valence count that the calculation gives it, less the electrons N in its basin. Its radius is that of a sphere of the basin's volume.

| Site | Atoms | Fractional position | Valence | N | Charge (e) | Volume (Å³) | Radius (Å) |
| --- | --- | --- | --- | --- | --- | --- | --- |
| Sr1 | 1 | 0.359 0.808 0.389 | 10 | 8.318 | +1.682 | 15.74 | 1.55 |
| Sr2 | 1 | 0.693 0.474 0.721 | 10 | 8.321 | +1.679 | 15.71 | 1.55 |
| Sn | 1 | 0.998 0.155 0.041 | 14 | 12.455 | +1.545 | 17.81 | 1.62 |
| B1 | 1 | 0.846 0.627 0.326 | 3 | 0.574 | +2.426 | 1.18 | 0.65 |
| B2 | 1 | 0.494 0.000 0.702 | 3 | 0.582 | +2.418 | 1.22 | 0.66 |
| B3 | 1 | 0.865 0.000 0.437 | 3 | 0.571 | +2.429 | 1.18 | 0.66 |
| B4 | 1 | 0.233 0.610 0.081 | 3 | 0.581 | +2.420 | 1.20 | 0.66 |
| B5 | 1 | 0.509 0.959 0.993 | 3 | 0.572 | +2.428 | 1.17 | 0.65 |
| B6 | 1 | 0.160 0.334 0.368 | 3 | 0.581 | +2.419 | 1.22 | 0.66 |
| B7 | 1 | 0.527 0.334 0.105 | 3 | 0.576 | +2.425 | 1.19 | 0.66 |
| B8 | 1 | 0.894 0.941 0.747 | 3 | 0.583 | +2.417 | 1.20 | 0.66 |
| B9 | 1 | 0.181 0.296 0.658 | 3 | 0.576 | +2.424 | 1.18 | 0.65 |
| B10 | 1 | 0.831 0.670 0.034 | 3 | 0.581 | +2.419 | 1.21 | 0.66 |
| B11 | 1 | 0.195 0.668 0.774 | 3 | 0.573 | +2.427 | 1.17 | 0.65 |
| B12 | 1 | 0.564 0.276 0.413 | 3 | 0.585 | +2.415 | 1.22 | 0.66 |
| O1 | 1 | 0.666 0.465 0.440 | 6 | 7.623 | -1.623 | 12.00 | 1.42 |
| O2 | 1 | 0.065 0.502 0.251 | 6 | 7.616 | -1.616 | 10.66 | 1.37 |
| O3 | 1 | 0.774 0.738 0.188 | 6 | 7.619 | -1.619 | 11.46 | 1.40 |
| O4 | 1 | 0.092 0.681 0.960 | 6 | 7.621 | -1.621 | 10.58 | 1.36 |
| O5 | 1 | 0.894 0.773 0.422 | 6 | 7.624 | -1.624 | 11.98 | 1.42 |
| O6 | 1 | 0.422 0.779 0.705 | 6 | 7.627 | -1.627 | 11.97 | 1.42 |
| O7 | 1 | 0.040 0.773 0.689 | 6 | 7.626 | -1.626 | 11.55 | 1.40 |
| O8 | 1 | 0.338 0.797 0.107 | 6 | 7.626 | -1.626 | 11.98 | 1.42 |
| O9 | 1 | 0.731 0.833 0.917 | 6 | 7.614 | -1.614 | 10.51 | 1.36 |
| O10 | 1 | 0.447 0.076 0.853 | 6 | 7.624 | -1.624 | 11.59 | 1.40 |
| O11 | 1 | 0.756 0.011 0.627 | 6 | 7.619 | -1.619 | 10.66 | 1.37 |
| O12 | 1 | 0.570 0.108 0.085 | 6 | 7.606 | -1.606 | 11.66 | 1.41 |
| O13 | 1 | 0.116 0.414 0.519 | 6 | 7.624 | -1.624 | 11.55 | 1.40 |
| O14 | 1 | 0.704 0.104 0.357 | 6 | 7.622 | -1.622 | 11.51 | 1.40 |
| O15 | 1 | 0.995 0.136 0.773 | 6 | 7.595 | -1.595 | 11.57 | 1.40 |
| O16 | 1 | 0.089 0.114 0.379 | 6 | 7.628 | -1.628 | 12.04 | 1.42 |
| O17 | 1 | 0.395 0.168 0.585 | 6 | 7.615 | -1.615 | 10.69 | 1.37 |
| O18 | 1 | 0.425 0.346 0.291 | 6 | 7.620 | -1.620 | 10.75 | 1.37 |
| O19 | 1 | 0.223 0.438 0.760 | 6 | 7.612 | -1.612 | 11.72 | 1.41 |
| O20 | 1 | 0.760 0.446 0.036 | 6 | 7.591 | -1.591 | 11.44 | 1.40 |
| O21 | 1 | 0.378 0.443 0.021 | 6 | 7.621 | -1.621 | 11.58 | 1.40 |

For an error bar the charges were found again in r²SCAN with lighter settings: 500 eV, a 2×2×2 mesh, a grid of 80×80×108 points and no rVV10.

```
* Integrated atomic properties
# Integrable properties 1 to 4
# Id   cp   ncp   Name  Z   mult     Volume            Pop             Lap          electrons
  1    1    1      B    5   --   7.99798184E+00  2.58106525E+00 -1.40473533E-03  5.80092080E-01
  2    2    2      B    5   --   8.29411610E+00  2.58158942E+00 -9.36108146E-02  5.88597087E-01
  3    3    3      B    5   --   8.06001949E+00  2.58706819E+00 -1.42051671E-01  5.78217354E-01
  4    4    4      B    5   --   8.21805625E+00  2.57615864E+00  1.48210418E-01  5.86987605E-01
  5    5    5      B    5   --   7.94788141E+00  2.57465537E+00 -4.23791370E-02  5.78036774E-01
  6    6    6      B    5   --   8.28913546E+00  2.57911779E+00 -1.92936398E-01  5.86354116E-01
  7    7    7      B    5   --   8.10154868E+00  2.57070189E+00 -1.18877619E-01  5.82454338E-01
  8    8    8      B    5   --   8.21395156E+00  2.57631980E+00  2.10939952E-01  5.89617876E-01
  9    9    9      B    5   --   7.99379366E+00  2.56978514E+00 -5.27951400E-02  5.82313533E-01
  10   10   10     B    5   --   8.23289916E+00  2.56983112E+00 -1.26168028E-01  5.87858978E-01
  11   11   11     B    5   --   8.01855712E+00  2.56178647E+00 -4.30538298E-01  5.80112487E-01
  12   12   12     B    5   --   8.29770302E+00  2.59436169E+00  1.14573282E-01  5.91576045E-01
  13   13   13     O    8   --   8.10348655E+01  9.59225990E+00  3.30568680E+00  7.62064277E+00
  14   14   14     O    8   --   7.18813234E+01  9.67474351E+00 -1.57370083E-01  7.61347765E+00
  15   15   15     O    8   --   7.71022726E+01  9.70957963E+00 -8.95451841E-02  7.61260440E+00
  16   16   16     O    8   --   7.12923268E+01  9.56054043E+00  2.35171952E-01  7.61723615E+00
  17   17   17     O    8   --   8.08484605E+01  9.57754611E+00 -1.61852199E-01  7.62124566E+00
  18   18   18     O    8   --   8.07856936E+01  9.62011128E+00  1.66685794E-01  7.62417762E+00
  19   19   19     O    8   --   7.78289758E+01  9.59386332E+00 -2.34498036E-02  7.62117391E+00
  20   20   20     O    8   --   8.08783227E+01  9.59301508E+00  2.73448968E+00  7.62234873E+00
  21   21   21     O    8   --   7.08950035E+01  9.56746967E+00  2.09310122E-01  7.61146844E+00
  22   22   22     O    8   --   7.80421104E+01  9.76754473E+00 -4.62988880E-01  7.61710627E+00
  23   23   23     O    8   --   7.18245650E+01  9.59372819E+00 -3.88750458E-01  7.61509681E+00
  24   24   24     O    8   --   7.87162624E+01  9.57723483E+00 -1.69774954E+00  7.60342492E+00
  25   25   25     O    8   --   7.77045082E+01  9.64278841E+00  7.40375297E-02  7.61810154E+00
  26   26   26     O    8   --   7.75680227E+01  9.56266217E+00  8.23849157E-02  7.61736809E+00
  27   27   27     O    8   --   7.80967322E+01  9.55608782E+00 -1.63005065E+00  7.59254402E+00
  28   28   28     O    8   --   8.12766148E+01  9.90606073E+00 -9.87361417E-01  7.62520133E+00
  29   29   29     O    8   --   7.20799082E+01  9.55529037E+00  9.45204250E-02  7.61282667E+00
  30   30   30     O    8   --   7.24080389E+01  9.57701737E+00 -8.57806557E-03  7.61620929E+00
  31   31   31     O    8   --   7.91187490E+01  9.81143671E+00 -3.62503047E-02  7.60949998E+00
  32   32   32     O    8   --   7.72484419E+01  9.57933059E+00 -4.08970023E-01  7.58894833E+00
  33   33   33     O    8   --   7.80336336E+01  9.56909399E+00  1.81550145E-01  7.61672385E+00
  34   34   34     Sr   38  --   1.06320065E+02  3.50290948E+01 -1.95099055E+00  8.31718841E+00
  35   35   35     Sr   38  --   1.06097281E+02  3.54055871E+01 -2.28183288E+00  8.31976093E+00
  36   36   36     Sn   50  --   1.20278513E+02  4.62127026E+01  3.92894086E+00  1.24534034E+01
------------------------------------------------------------------------------------------------
  Sum                            2.04502633E+03  3.49757230E+02 -3.56115137E-12  1.95999997E+02
```

critic2 took 1.9 s, reading the grids included, with 16 threads (AMD EPYC).

Then they were found with those settings in the hybrid HSE06.

```
       N       E                     dE             d eps       ncg     rms          rms(c)
DAV:   1    -0.348416638582E+03   -0.34842E+03   -0.31326E+00  2238   0.136E+01    0.236E+00
DAV:   2    -0.348465579783E+03   -0.48941E-01   -0.48467E-01  3378   0.609E+00    0.451E+00
DAV:   3    -0.348456640329E+03    0.89395E-02   -0.45617E-02  3142   0.181E+00    0.454E+00
DAV:   4    -0.348454880741E+03    0.17596E-02   -0.18584E-02  2880   0.888E-01    0.404E+00
DAV:   5    -0.348454845920E+03    0.34821E-04   -0.24887E-03  1358   0.536E-01    0.309E+00
DAV:   6    -0.348454759264E+03    0.86656E-04   -0.14366E-03  1182   0.633E-01    0.234E+00
DAV:   7    -0.348454902217E+03   -0.14295E-03   -0.25605E-03  1334   0.554E-01    0.182E+00
DAV:   8    -0.348454984135E+03   -0.81918E-04   -0.82522E-04  1010   0.560E-01    0.138E+00
DAV:   9    -0.348455070248E+03   -0.86113E-04   -0.97686E-04  1058   0.473E-01    0.106E+00
DAV:  10    -0.348455128427E+03   -0.58179E-04   -0.59483E-04   964   0.500E-01    0.813E-01
DAV:  11    -0.348455182304E+03   -0.53877E-04   -0.54347E-04   938   0.399E-01    0.632E-01
DAV:  12    -0.348455230680E+03   -0.48376E-04   -0.45803E-04   920   0.438E-01    0.488E-01
DAV:  13    -0.348455274498E+03   -0.43818E-04   -0.40960E-04   914   0.352E-01    0.387E-01
DAV:  14    -0.348455311956E+03   -0.37458E-04   -0.34292E-04   896   0.382E-01
   1 F= -.34845531E+03 E0= -.34845531E+03  d E =-.139240E-33
```

```
* Integrated atomic properties
# Integrable properties 1 to 4
# Id   cp   ncp   Name  Z   mult     Volume            Pop             Lap          electrons
  1    1    1      B    5   --   8.22383022E+00  2.60077900E+00  1.82340417E-03  5.99734222E-01
  2    2    2      B    5   --   8.51510377E+00  2.60037880E+00 -1.03535588E-01  6.07305647E-01
  3    3    3      B    5   --   8.28411052E+00  2.60649083E+00 -1.30046348E-01  5.97552194E-01
  4    4    4      B    5   --   8.43992234E+00  2.59513950E+00  1.45882381E-01  6.05924667E-01
  5    5    5      B    5   --   8.17166959E+00  2.59406483E+00 -4.29590033E-02  5.97395453E-01
  6    6    6      B    5   --   8.51008466E+00  2.59787316E+00 -1.92404692E-01  6.05039472E-01
  7    7    7      B    5   --   8.32448165E+00  2.59020910E+00 -1.15420120E-01  6.01922533E-01
  8    8    8      B    5   --   8.43783600E+00  2.59559847E+00  2.07094275E-01  6.08835066E-01
  9    9    9      B    5   --   8.21791479E+00  2.58947924E+00 -5.02732782E-02  6.01946166E-01
  10   10   10     B    5   --   8.45376170E+00  2.58886641E+00 -1.31187369E-01  6.06848341E-01
  11   11   11     B    5   --   8.24308608E+00  2.58153947E+00 -4.32049698E-01  5.99798560E-01
  12   12   12     B    5   --   8.51704411E+00  2.61297003E+00  1.10512839E-01  6.10111089E-01
  13   13   13     O    8   --   8.09418494E+01  9.58456483E+00  3.32545521E+00  7.61287912E+00
  14   14   14     O    8   --   7.17486372E+01  9.66309422E+00 -1.87424054E-01  7.60178927E+00
  15   15   15     O    8   --   7.70806939E+01  9.70384528E+00 -1.17736747E-01  7.60682996E+00
  16   16   16     O    8   --   7.11763905E+01  9.54907335E+00  2.41509251E-01  7.60565500E+00
  17   17   17     O    8   --   8.07282741E+01  9.56999376E+00 -1.59055534E-01  7.61352975E+00
  18   18   18     O    8   --   8.06897995E+01  9.61221932E+00  2.22882821E-01  7.61625638E+00
  19   19   19     O    8   --   7.77208011E+01  9.58555671E+00 -1.93515112E-02  7.61278526E+00
  20   20   20     O    8   --   8.08578190E+01  9.58642933E+00  2.74783434E+00  7.61580067E+00
  21   21   21     O    8   --   7.07426965E+01  9.55552934E+00  2.07265134E-01  7.59949521E+00
  22   22   22     O    8   --   7.79978156E+01  9.76106173E+00 -4.47459605E-01  7.61059572E+00
  23   23   23     O    8   --   7.16662626E+01  9.58165681E+00 -3.91267155E-01  7.60297873E+00
  24   24   24     O    8   --   7.86408053E+01  9.57155101E+00 -1.67193912E+00  7.59768371E+00
  25   25   25     O    8   --   7.75984964E+01  9.63469954E+00  5.94144959E-02  7.60994316E+00
  26   26   26     O    8   --   7.75213093E+01  9.55654723E+00  8.37353313E-02  7.61107545E+00
  27   27   27     O    8   --   7.80806427E+01  9.55136442E+00 -1.52032240E+00  7.58770601E+00
  28   28   28     O    8   --   8.12621167E+01  9.89952713E+00 -1.05835768E+00  7.61869530E+00
  29   29   29     O    8   --   7.19124952E+01  9.54313224E+00  9.49096263E-02  7.60058268E+00
  30   30   30     O    8   --   7.22411942E+01  9.56482617E+00 -1.71994420E-02  7.60396017E+00
  31   31   31     O    8   --   7.90474020E+01  9.80540580E+00 -1.43813230E-02  7.60342510E+00
  32   32   32     O    8   --   7.72372240E+01  9.57476196E+00 -3.41438748E-01  7.58435543E+00
  33   33   33     O    8   --   7.80250602E+01  9.56340742E+00  1.72524969E-01  7.61098207E+00
  34   34   34     Sr   38  --   1.06251686E+02  3.50165766E+01 -2.01931361E+00  8.30527233E+00
  35   35   35     Sr   38  --   1.06026139E+02  3.53927987E+01 -2.37708443E+00  8.30761296E+00
  36   36   36     Sn   50  --   1.19491878E+02  4.61761054E+01  3.91936337E+00  1.24176946E+01
------------------------------------------------------------------------------------------------
  Sum                            2.04502633E+03  3.49757117E+02 -4.97824004E-13  1.95999997E+02
```

The error bar is the root of the sum of the squares of the two changes in each element's mean. It covers the settings and the choice between these two functionals, and not the choice of how to divide space.

| Element | First run (e) | Lighter settings (e) | HSE06 (e) | ± |
| --- | --- | --- | --- | --- |
| Sr | +1.680 | +1.681 | +1.694 | 0.012 |
| Sn | +1.545 | +1.547 | +1.582 | 0.036 |
| B | +2.422 | +2.416 | +2.396 | 0.020 |
| O | -1.618 | -1.614 | -1.606 | 0.009 |

Hirshfeld's rule divides space otherwise. It shares the density at each point among the atoms in proportion to their free, neutral densities, and usually gives smaller charges. Here it was applied to the smooth valence density of the first run.

```
* Integrated atomic properties
# Integrable properties 1 to 4
# Id   cp   ncp   Name  Z   mult     Volume            Pop             Lap          electrons
  1    1    1      B    5   --   5.16273574E+01  4.74928034E+00  4.56423930E+00  2.77610974E+00
  2    2    2      B    5   --   5.04773709E+01  4.74048131E+00  4.53029994E+00  2.76467086E+00
  3    3    3      B    5   --   5.16724975E+01  4.76392399E+00  4.55591417E+00  2.77365590E+00
  4    4    4      B    5   --   5.06129785E+01  4.74765885E+00  4.55893080E+00  2.76581280E+00
  5    5    5      B    5   --   5.16153344E+01  4.75413213E+00  4.57728112E+00  2.77724886E+00
  6    6    6      B    5   --   5.07936661E+01  4.73730862E+00  4.52558849E+00  2.76153794E+00
  7    7    7      B    5   --   5.11094368E+01  4.75215524E+00  4.56850098E+00  2.77876080E+00
  8    8    8      B    5   --   4.99595066E+01  4.73443299E+00  4.53014463E+00  2.76513851E+00
  9    9    9      B    5   --   5.07963894E+01  4.74708344E+00  4.53417076E+00  2.77604732E+00
  10   10   10     B    5   --   4.97228095E+01  4.74489405E+00  4.55123683E+00  2.76950633E+00
  11   11   11     B    5   --   5.09386565E+01  4.75556193E+00  4.55933713E+00  2.77911043E+00
  12   12   12     B    5   --   5.05277214E+01  4.74456822E+00  4.50964183E+00  2.76339791E+00
  13   13   13     O    8   --   4.79055861E+01  8.28080983E+00 -3.14197104E+00  6.23188365E+00
  14   14   14     O    8   --   4.30576983E+01  8.19219685E+00 -3.37858447E+00  6.13230381E+00
  15   15   15     O    8   --   4.71019963E+01  8.21261844E+00 -3.08198777E+00  6.22462473E+00
  16   16   16     O    8   --   4.27714600E+01  8.16716430E+00 -3.35808151E+00  6.13633150E+00
  17   17   17     O    8   --   4.80330089E+01  8.19769756E+00 -3.12386523E+00  6.22296454E+00
  18   18   18     O    8   --   4.78603091E+01  8.28567809E+00 -3.14506275E+00  6.23045127E+00
  19   19   19     O    8   --   4.71981224E+01  8.20171479E+00 -3.11352861E+00  6.22234724E+00
  20   20   20     O    8   --   4.83835691E+01  8.22052248E+00 -3.06948341E+00  6.23934882E+00
  21   21   21     O    8   --   4.24876467E+01  8.15746889E+00 -3.38128710E+00  6.13333481E+00
  22   22   22     O    8   --   4.74926977E+01  8.25816567E+00 -3.08834853E+00  6.22573543E+00
  23   23   23     O    8   --   4.26846382E+01  8.21926430E+00 -3.41430552E+00  6.12672999E+00
  24   24   24     O    8   --   4.69402515E+01  8.23509657E+00 -3.13353234E+00  6.21678858E+00
  25   25   25     O    8   --   4.71854366E+01  8.19637620E+00 -3.11866180E+00  6.22189075E+00
  26   26   26     O    8   --   4.69903813E+01  8.19948040E+00 -3.10245990E+00  6.22139272E+00
  27   27   27     O    8   --   4.62614951E+01  8.20498176E+00 -3.16721248E+00  6.20754154E+00
  28   28   28     O    8   --   4.83851461E+01  8.24427264E+00 -3.08746360E+00  6.23766044E+00
  29   29   29     O    8   --   4.28862183E+01  8.13189812E+00 -3.39908761E+00  6.12555918E+00
  30   30   30     O    8   --   4.29759506E+01  8.13514997E+00 -3.39469460E+00  6.12709101E+00
  31   31   31     O    8   --   4.71084286E+01  8.20771667E+00 -3.13478144E+00  6.21649582E+00
  32   32   32     O    8   --   4.58977263E+01  8.21052222E+00 -3.16417559E+00  6.20693206E+00
  33   33   33     O    8   --   4.75212078E+01  8.25198776E+00 -3.07573242E+00  6.22734640E+00
  34   34   34     Sr   38  --   1.57202230E+02  3.65437098E+01  4.63629212E+00  9.60556556E+00
  35   35   35     Sr   38  --   1.55756295E+02  3.60512353E+01  4.63964944E+00  9.60746939E+00
  36   36   36     Sn   50  --   1.55085110E+02  5.28912852E+01  3.23308016E+00  1.34012139E+01
------------------------------------------------------------------------------------------------
  Sum                            2.04502633E+03  3.54868495E+02 -7.75588482E-11  1.96000001E+02
```

critic2 took 13.5 s, reading the grids included, with 16 threads (AMD EPYC).

| Element | Valence | Mean N | Hirshfeld charge (e) | Bader charge (e) |
| --- | --- | --- | --- | --- |
| Sr | 10 | 9.607 | +0.393 | +1.680 |
| Sn | 14 | 13.401 | +0.599 | +1.545 |
| B | 3 | 2.771 | +0.229 | +2.422 |
| O | 6 | 6.197 | -0.197 | -1.618 |

The nominal charges are oxidation states that were assumed with the composition, and not calculated, so they need not be this structure's. Against them the mean Bader charges are Sr +1.68 for +2 (84%), Sn +1.55 for +2 (77%), B +2.42 for +3 (81%) and O -1.62 for -2 (81%).

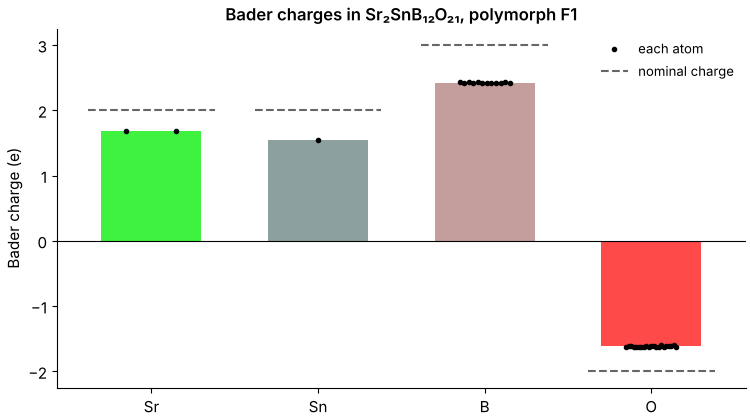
The Bader charge of each atom (dots) and each element's mean (bars), with the assumed nominal charges (dashed).

Neighbours are pairs with no third atom in the sphere that they span, and within 1.2 times either atom's nearest distance, with each distance scaled by the two covalent radii. A contact with under a fifth of the density of the densest one between the same elements is left out, as is one whose line dips twice. Along each pair's straight line the density of all electrons was interpolated, and its least value found. That lies close to the bond critical point of an unbent bond. It is low where closed shells touch, and higher where electrons are shared. Its place divides the distance into two radii.

| Pair | Distance (Å) | In the cell | Least density (e/Å³) | First radius (Å) | Second radius (Å) |
| --- | --- | --- | --- | --- | --- |
| B10–O3 | 1.411 | 1 | 1.294 | 0.47 | 0.95 |
| B2–O10 | 1.415 | 1 | 1.279 | 0.47 | 0.95 |
| B6–O16 | 1.415 | 1 | 1.266 | 0.47 | 0.95 |
| B12–O14 | 1.418 | 1 | 1.273 | 0.47 | 0.95 |
| B8–O7 | 1.419 | 1 | 1.268 | 0.47 | 0.95 |
| B4–O8 | 1.420 | 1 | 1.251 | 0.47 | 0.95 |
| B4–O21 | 1.424 | 1 | 1.250 | 0.47 | 0.95 |
| B12–O1 | 1.424 | 1 | 1.242 | 0.47 | 0.95 |
| B7–O21 | 1.426 | 1 | 1.238 | 0.47 | 0.96 |
| B2–O6 | 1.430 | 1 | 1.222 | 0.47 | 0.96 |
| B6–O13 | 1.432 | 1 | 1.227 | 0.47 | 0.96 |
| B5–O8 | 1.433 | 1 | 1.203 | 0.47 | 0.96 |
| B5–O10 | 1.435 | 1 | 1.206 | 0.46 | 0.98 |
| B1–O5 | 1.436 | 1 | 1.184 | 0.47 | 0.96 |
| B3–O5 | 1.436 | 1 | 1.182 | 0.46 | 0.98 |
| B9–O13 | 1.437 | 1 | 1.205 | 0.46 | 0.98 |
| B9–O19 | 1.441 | 1 | 1.170 | 0.46 | 0.98 |
| B3–O16 | 1.442 | 1 | 1.169 | 0.46 | 0.98 |
| B1–O3 | 1.444 | 1 | 1.175 | 0.46 | 0.98 |
| B3–O14 | 1.444 | 1 | 1.174 | 0.46 | 0.98 |
| B11–O7 | 1.445 | 1 | 1.175 | 0.46 | 0.98 |
| B7–O12 | 1.447 | 1 | 1.155 | 0.46 | 0.98 |
| B11–O19 | 1.449 | 1 | 1.142 | 0.46 | 0.99 |
| B11–O6 | 1.450 | 1 | 1.151 | 0.46 | 0.99 |
| B8–O15 | 1.451 | 1 | 1.153 | 0.46 | 0.99 |
| B10–O20 | 1.451 | 1 | 1.155 | 0.46 | 0.99 |
| B5–O12 | 1.454 | 1 | 1.129 | 0.47 | 0.99 |
| B1–O1 | 1.462 | 1 | 1.111 | 0.47 | 0.99 |
| B9–O15 | 1.476 | 1 | 1.070 | 0.47 | 1.00 |
| B7–O20 | 1.483 | 1 | 1.052 | 0.47 | 1.01 |
| B8–O9 | 1.515 | 1 | 0.977 | 0.48 | 1.03 |
| B10–O4 | 1.516 | 1 | 0.975 | 0.49 | 1.03 |
| B2–O11 | 1.522 | 1 | 0.959 | 0.49 | 1.03 |
| B4–O2 | 1.528 | 1 | 0.944 | 0.49 | 1.04 |
| B8–O11 | 1.530 | 1 | 0.945 | 0.49 | 1.04 |
| B6–O2 | 1.538 | 1 | 0.921 | 0.49 | 1.05 |
| B12–O17 | 1.538 | 1 | 0.920 | 0.49 | 1.05 |
| B10–O9 | 1.539 | 1 | 0.921 | 0.49 | 1.05 |
| B6–O18 | 1.541 | 1 | 0.910 | 0.49 | 1.05 |
| B7–O18 | 1.541 | 1 | 0.908 | 0.49 | 1.05 |
| B9–O17 | 1.542 | 1 | 0.907 | 0.49 | 1.05 |
| B11–O4 | 1.546 | 1 | 0.893 | 0.49 | 1.05 |
| B12–O18 | 1.550 | 1 | 0.894 | 0.50 | 1.05 |
| B2–O17 | 1.553 | 1 | 0.885 | 0.50 | 1.06 |
| B4–O4 | 1.553 | 1 | 0.883 | 0.50 | 1.06 |
| B1–O2 | 1.555 | 1 | 0.873 | 0.50 | 1.06 |
| B3–O11 | 1.576 | 1 | 0.824 | 0.50 | 1.07 |
| B5–O9 | 1.579 | 1 | 0.819 | 0.51 | 1.07 |
| Sn–O20 | 2.299 | 1 | 0.401 | 1.17 | 1.13 |
| Sn–O15 | 2.349 | 1 | 0.363 | 1.20 | 1.15 |
| Sn–O12 | 2.541 | 1 | 0.242 | 1.30 | 1.25 |
| Sn–O19 | 2.665 | 1 | 0.188 | 1.36 | 1.31 |
| Sn–O14 | 2.707 | 1 | 0.179 | 1.41 | 1.30 |
| Sr1–O8 | 2.487 | 1 | 0.249 | 1.29 | 1.19 |
| Sr2–O1 | 2.495 | 1 | 0.246 | 1.30 | 1.20 |
| Sr1–O16 | 2.497 | 1 | 0.243 | 1.30 | 1.20 |
| Sr2–O6 | 2.504 | 1 | 0.240 | 1.30 | 1.20 |
| Sr2–O21 | 2.659 | 1 | 0.168 | 1.38 | 1.28 |
| Sr1–O3 | 2.669 | 1 | 0.163 | 1.39 | 1.28 |
| Sr1–O7 | 2.676 | 1 | 0.160 | 1.39 | 1.28 |
| Sr2–O13 | 2.694 | 1 | 0.155 | 1.40 | 1.29 |
| Sr1–O13 | 2.713 | 1 | 0.152 | 1.38 | 1.33 |
| Sr1–O14 | 2.732 | 1 | 0.146 | 1.39 | 1.34 |
| Sr2–O10 | 2.741 | 1 | 0.143 | 1.40 | 1.34 |
| Sr2–O7 | 2.753 | 1 | 0.139 | 1.40 | 1.35 |
| Sr1–O5 | 2.779 | 1 | 0.127 | 1.42 | 1.36 |
| Sr2–O5 | 2.780 | 1 | 0.127 | 1.42 | 1.36 |
| Sr2–O19 | 2.797 | 1 | 0.121 | 1.43 | 1.37 |
| Sr1–O12 | 2.819 | 1 | 0.115 | 1.44 | 1.38 |
| Sr2–O15 | 2.831 | 1 | 0.119 | 1.44 | 1.39 |
| Sr2–O20 | 2.846 | 1 | 0.115 | 1.45 | 1.39 |
| Sr1–O6 | 2.850 | 1 | 0.114 | 1.45 | 1.40 |
| Sr1–O1 | 2.876 | 1 | 0.108 | 1.47 | 1.41 |
| Sr2–O9 | 3.101 | 1 | 0.064 | 1.58 | 1.52 |
| Sr1–O17 | 3.106 | 1 | 0.062 | 1.58 | 1.52 |
| Sr2–O11 | 3.110 | 1 | 0.063 | 1.59 | 1.52 |
| Sr1–O18 | 3.122 | 1 | 0.060 | 1.59 | 1.53 |

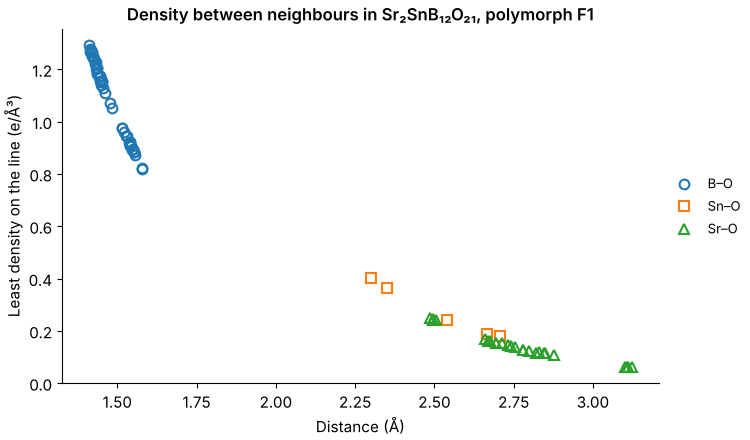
The least electron density on the straight line between each pair of neighbours, against their distance.

This is the density in e/Å³ along the densest contact of each pair of elements, against the share of the way from the first atom to the second.

| Share | B–O, 1.41 Å | Sn–O, 2.30 Å | Sr–O, 2.49 Å |
| --- | --- | --- | --- |
| 0.15 | 10.7 | 27.5 | 17.3 |
| 0.20 | 3.7 | 16.2 | 5.08 |
| 0.25 | 1.78 | 7.36 | 2.94 |
| 0.30 | 1.33 | 3.14 | 1.82 |
| 0.35 | 1.31 | 1.42 | 1.05 |
| 0.40 | 1.45 | 0.741 | 0.589 |
| 0.45 | 1.66 | 0.479 | 0.349 |
| 0.50 | 1.95 | 0.402 | 0.256 |
| 0.55 | 2.34 | 0.433 | 0.266 |
| 0.60 | 2.86 | 0.565 | 0.366 |
| 0.65 | 3.56 | 0.842 | 0.586 |
| 0.70 | 4.45 | 1.36 | 1.02 |
| 0.75 | 5.5 | 2.25 | 1.81 |
| 0.80 | 6.82 | 3.72 | 3.21 |
| 0.85 | 10.7 | 5.82 | 5.38 |

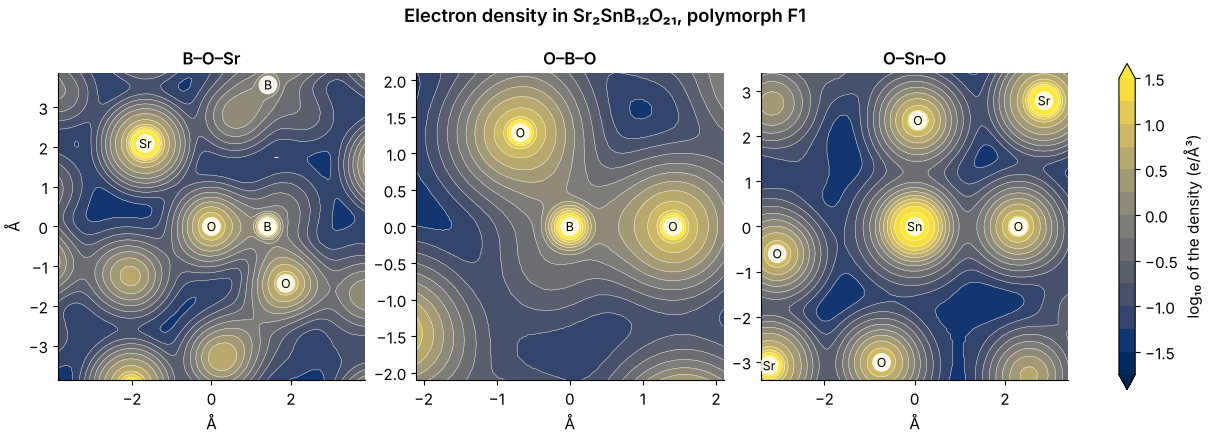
The density of all electrons in planes through B–O–Sr, O–B–O and O–Sn–O, with contours a quarter of a decade apart. Atoms within 0.35 Å of a plane are labelled.

The electron localisation function, ELF, is near 1 where electrons pair, 0.5 in a uniform gas, and near 0 between closed shells. It was found from the smooth valence orbitals on a grid of 40×40×54 points, so it is only qualitative near a nucleus, and means nothing inside the cores. These are its values along the same lines.

| Share | B–O | Sn–O | Sr–O |
| --- | --- | --- | --- |
| 0.25 | 0.46 | 0.07 | 0.88 |
| 0.30 | 0.66 | 0.17 | 0.88 |
| 0.35 | 0.80 | 0.25 | 0.81 |
| 0.40 | 0.86 | 0.25 | 0.57 |
| 0.45 | 0.89 | 0.20 | 0.22 |
| 0.50 | 0.89 | 0.18 | 0.07 |
| 0.55 | 0.89 | 0.31 | 0.15 |
| 0.60 | 0.87 | 0.55 | 0.40 |
| 0.65 | 0.83 | 0.76 | 0.73 |
| 0.70 | 0.78 | 0.85 | 0.86 |
| 0.75 | 0.68 | 0.87 | 0.88 |

| Pair | Mean ELF where the density is least |
| --- | --- |
| B–O | 0.68 |
| Sn–O | 0.15 |
| Sr–O | 0.05 |

Only the outer shell of B counts in this ELF, which raises it beside that element even where a bond is ionic. A high value there doesn't show covalent bonding.

Its maxima above 0.6 that lie over 0.45 Å from every nucleus mark bonding pairs, lone pairs, or the closed outer shell of an anion or a cation. One this close to a heavy atom can lie inside its core. In a void with almost no density the function is unreliable. Those over 0.5 Å beyond the nearest atom's covalent radius aren't listed. This is the highest beside each site.

| Nearest site | ELF | Fractional position | Distance (Å) | Next nearest | Its distance (Å) |
| --- | --- | --- | --- | --- | --- |
| B10 | 0.89 | 0.800 0.700 0.111 | 0.70 | O3 | 0.71 |
| Sr1 | 0.89 | 0.250 0.775 0.389 | 0.70 | O5 | 2.11 |
| Sr2 | 0.89 | 0.725 0.575 0.667 | 0.69 | O5 | 2.15 |
| B4 | 0.89 | 0.300 0.525 0.056 | 0.69 | O21 | 0.73 |
| O20 | 0.89 | 0.650 0.400 0.074 | 0.68 | B7 | 0.80 |
| O16 | 0.89 | 0.125 0.225 0.370 | 0.71 | B6 | 0.71 |
| B2 | 0.89 | 0.475 0.025 0.778 | 0.68 | O10 | 0.74 |
| O4 | 0.89 | 0.150 0.650 0.019 | 0.70 | B4 | 0.85 |
| O1 | 0.89 | 0.625 0.375 0.426 | 0.66 | B12 | 0.77 |
| O7 | 0.89 | 0.975 0.850 0.722 | 0.66 | B8 | 0.76 |
| O13 | 0.89 | 0.150 0.375 0.444 | 0.70 | B6 | 0.73 |
| B3 | 0.89 | 0.775 0.050 0.407 | 0.72 | O14 | 0.74 |
| O11 | 0.89 | 0.825 0.975 0.685 | 0.76 | B8 | 0.77 |
| O15 | 0.89 | 0.950 0.050 0.759 | 0.65 | B8 | 0.80 |
| O17 | 0.89 | 0.350 0.100 0.556 | 0.64 | B12 | 1.70 |
| O8 | 0.89 | 0.425 0.875 0.056 | 0.70 | B5 | 0.74 |
| B9 | 0.89 | 0.150 0.350 0.593 | 0.68 | O13 | 0.76 |
| B12 | 0.89 | 0.650 0.200 0.389 | 0.71 | O14 | 0.73 |
| O18 | 0.89 | 0.450 0.450 0.278 | 0.64 | B7 | 1.71 |
| O9 | 0.89 | 0.800 0.875 0.833 | 0.71 | B8 | 0.82 |
| O10 | 0.89 | 0.475 0.175 0.833 | 0.61 | B2 | 1.70 |
| O21 | 0.89 | 0.425 0.450 0.944 | 0.62 | B7 | 1.73 |
| O3 | 0.89 | 0.800 0.675 0.259 | 0.72 | B1 | 0.73 |
| O19 | 0.89 | 0.200 0.550 0.759 | 0.70 | B11 | 0.76 |
| O2 | 0.89 | 0.150 0.550 0.167 | 0.76 | B4 | 0.77 |
| B11 | 0.89 | 0.300 0.725 0.741 | 0.68 | O6 | 0.77 |
| O14 | 0.89 | 0.650 0.025 0.352 | 0.62 | B3 | 1.69 |
| O12 | 0.89 | 0.525 0.050 0.037 | 0.72 | B5 | 0.76 |
| B7 | 0.89 | 0.450 0.400 0.074 | 0.70 | O21 | 0.75 |
| B1 | 0.89 | 0.875 0.700 0.370 | 0.71 | O5 | 0.73 |
| O6 | 0.89 | 0.500 0.725 0.722 | 0.62 | B2 | 1.67 |
| O5 | 0.88 | 0.875 0.875 0.426 | 0.64 | B3 | 0.80 |

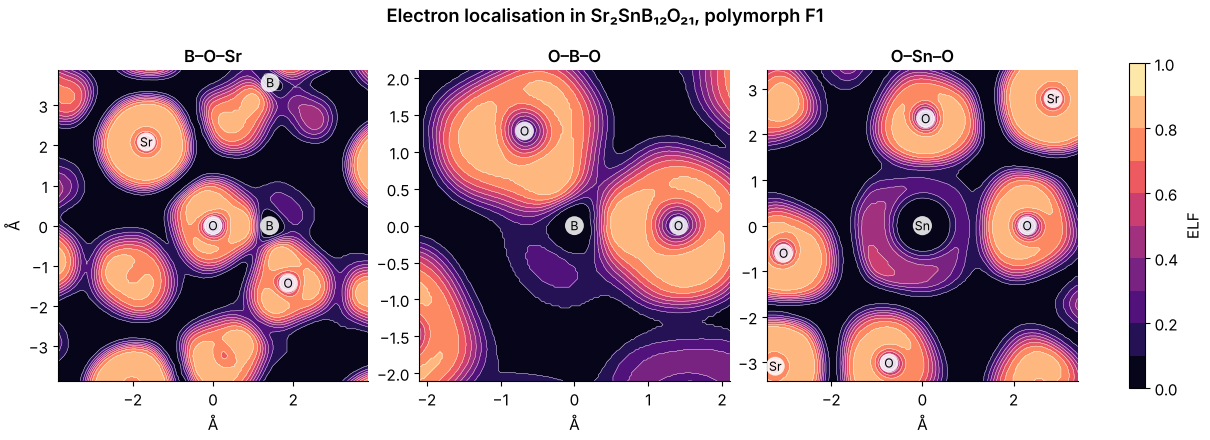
The electron localisation function of the valence electrons in planes through B–O–Sr, O–B–O and O–Sn–O. Atoms within 0.35 Å of a plane are labelled, and values inside their cores mean nothing. Any specks or ragged edges where the density is low are numerical noise.

VASP averages an electron's electrostatic energy in the smooth density over a small sphere round each nucleus. Between atoms of one element, a lower energy tends to bind the core electrons more tightly. It isn't a core level, which also feels exchange and correlation, and the true shape of the atom's own shells inside its sphere. So calculated core levels can split by more or less. These are VASP's values in eV, with the atoms in order of atomic number.

```
 average (electrostatic) potential at core
       1 -28.3217       2 -28.6267       3 -28.2712       4 -28.5875       5 -28.3393
       6 -28.6100       7 -28.4845       8 -28.7299       9 -28.4921      10 -28.7321
      11 -28.4168      12 -28.6599      13-118.2894      14-119.2405      15-118.2608
      16-119.3400      17-117.8621      18-118.3401      19-118.3138      20-118.1458
      21-119.3262      22-118.2012      23-119.2499      24-118.1938      25-118.2983
      26-118.2698      27-118.7334      28-118.1329      29-119.3351      30-119.3268
      31-118.1275      32-118.7685      33-118.2209      34 -58.3994      35 -58.5119
      36 -79.7391
```

| Site | Energy at the core (eV) | Below the element's mean (eV) | Madelung potential of the Bader charges (V) | Of the nominal charges (V) |
| --- | --- | --- | --- | --- |
| Sr1 | -58.399 | -0.06 | -16.40 | -19.78 |
| Sr2 | -58.512 | +0.06 | -16.36 | -19.84 |
| Sn | -79.739 | 0.00 | -15.71 | -19.92 |
| B1 | -28.322 | -0.20 | -35.84 | -44.24 |
| B2 | -28.627 | +0.10 | -34.74 | -43.00 |
| B3 | -28.271 | -0.25 | -36.06 | -44.42 |
| B4 | -28.587 | +0.06 | -34.65 | -42.72 |
| B5 | -28.339 | -0.18 | -35.92 | -44.34 |
| B6 | -28.610 | +0.09 | -34.65 | -42.80 |
| B7 | -28.485 | -0.04 | -35.69 | -44.22 |
| B8 | -28.730 | +0.21 | -34.67 | -43.05 |
| B9 | -28.492 | -0.03 | -35.80 | -44.43 |
| B10 | -28.732 | +0.21 | -34.61 | -42.88 |
| B11 | -28.417 | -0.11 | -35.90 | -44.36 |
| B12 | -28.660 | +0.14 | -34.63 | -42.88 |
| O1 | -118.289 | -0.28 | +24.64 | +30.35 |
| O2 | -119.240 | +0.67 | +26.42 | +32.87 |
| O3 | -118.261 | -0.31 | +24.68 | +30.59 |
| O4 | -119.340 | +0.77 | +26.52 | +32.94 |
| O5 | -117.862 | -0.71 | +23.14 | +28.49 |
| O6 | -118.340 | -0.23 | +24.73 | +30.40 |
| O7 | -118.314 | -0.26 | +24.64 | +30.27 |
| O8 | -118.146 | -0.42 | +24.98 | +30.87 |
| O9 | -119.326 | +0.76 | +26.21 | +32.47 |
| O10 | -118.201 | -0.37 | +24.68 | +30.52 |
| O11 | -119.250 | +0.68 | +26.17 | +32.35 |
| O12 | -118.194 | -0.38 | +22.81 | +28.37 |
| O13 | -118.298 | -0.27 | +24.58 | +30.22 |
| O14 | -118.270 | -0.30 | +24.64 | +30.54 |
| O15 | -118.733 | +0.16 | +23.99 | +29.97 |
| O16 | -118.133 | -0.44 | +24.96 | +30.82 |
| O17 | -119.335 | +0.76 | +26.18 | +32.43 |
| O18 | -119.327 | +0.76 | +26.33 | +32.61 |
| O19 | -118.127 | -0.44 | +22.81 | +28.22 |
| O20 | -118.769 | +0.20 | +23.94 | +29.96 |
| O21 | -118.221 | -0.35 | +24.66 | +30.52 |

The Madelung potentials are Ewald sums over point charges at the other nuclei. A higher one binds electrons more tightly, but it leaves out the atom's own charge and the shapes of its neighbours, so it need not follow small shifts. Their energy, E = ½ Σ qV, is -27.06 eV per atom with the Bader charges and -41.40 with the nominal ones.
